# The electronic properties of each polymorph of Cs6KTlZn6Au4Cl24

The nominal charges in Cs6KTlZn6Au4Cl24 are Cs +1, K +1, Tl +1, Zn +2, Au +1 and Cl -1. A search with a learned interatomic potential found its low states, of which a few were chosen to stand for the rest. The states were relaxed in DFT (VASP 6.6.1, r²SCAN+rVV10, PAW, a cutoff of 600 eV, no spin-orbit coupling and no U), keeping their symmetry. They were picked by the potential's energies, as the lowest states of the close polymorphs and of some unlike ones, with samples of the orderings, so some low states are left out. The relaxations used a coarser k-mesh than the final energies and bands. A structure is given by its space group, its conventional cell in Å and degrees, and one atom of each site, with its Wyckoff position and fractional coordinates. Wave vectors and meshes refer to the primitive cell that was calculated, which isn't always the one printed. An atom's neighbours are those within 1.2 times the distance of its nearest, with each distance scaled by the two atoms' covalent radii, and any within the sum of those radii.

The states, with their space group (at a looser tolerance than in the listed structures), their energy in meV per atom above the lowest in DFT and in the learned potential, their volume in Å³/atom, and their r²SCAN+rVV10 gap in eV:
F1-1 (one ordering of polymorph F1), P1: 0.0, 0.0, 29.90, 3.54 (6.10 in the hybrid)
F2-1 (one ordering of polymorph F2), P1: +2.6, +2.0, 29.99, 3.58 (6.12 in the hybrid)
S25 (an ordered state), P1: +2.6, +4.5, 29.71, 3.75 (6.28 in the hybrid)
S15 (an ordered state), P1: +2.6, +3.1, 29.50, 3.62 (6.24 in the hybrid)
S7 (an ordered state), P1: +2.7, +2.5, 29.99, 3.52 (6.09 in the hybrid)
S17 (an ordered state), P1: +2.9, +3.6, 29.49, 3.48 (6.11 in the hybrid)
S8 (an ordered state), P1: +3.2, +2.6, 30.01, 3.52 (6.04 in the hybrid)
F1-2 (an ordering of polymorph F1), P1: +3.2, +2.4, 30.09, 3.51 (6.09 in the hybrid)
S3 (one ordering of polymorph F3), P1: +3.4, +2.1, 30.06, 3.49 (5.97 in the hybrid)
F2-2 (an ordering of polymorph F2), P1: +4.2, +2.8, 30.06, 3.51 (6.09 in the hybrid)
S18 (an ordered state), P1: +4.8, +4.0, 30.07, 3.45 (6.01 in the hybrid)
F3-2 (an ordering of polymorph F3), P1: +5.0, +2.9, 30.16, 3.49 (6.08 in the hybrid)
S129 (an ordered state), P1: +7.5, +8.4, 30.14, 3.73 (6.23 in the hybrid)
S56 (an ordered state), P1: +9.2, +6.3, 30.36, 3.71 (6.28 in the hybrid)
S350 (an ordered state), P1: +10.8, +11.8, 29.89, 3.64 (6.18 in the hybrid)
S153 (an ordered state), P1: +11.0, +8.9, 30.38, 3.52 (6.08 in the hybrid)
F1-SQS (a special quasirandom structure of polymorph F1), P1: +13.6, +16.1, 29.54, 3.57 (6.12 in the hybrid)
S982 (an ordered state), P1: +15.7, +16.5, 30.10, 3.47 (5.97 in the hybrid)
S2811 (an ordered state, assigned to no polymorph), P1: +38.8, +31.4, 33.97, 3.76 (6.15 in the hybrid)
The hybrid's share of exact exchange is 1/ε∞. For F2-1, S3, S8, F2-2, F3-2, S18, S56, S153, S350, S982, S2811, S129, S15, S25, S7, F1-SQS and S17 it was taken from another low structure's ε∞. Any other ordering takes its framework's.

The polymorphs in DFT, with the static energy of the lowest state calculated for each, in meV per atom above the lowest of all and then against the competing mixture:
F1: 0.0, +41.5
F2: +2.6, +44.0
S25: +2.6, +44.1
S15: +2.6, +44.1
S7: +2.7, +44.2
S17: +2.9, +44.3
S8: +3.2, +44.7
F3: +3.4, +44.9
S18: +4.8, +46.3
S129: +7.5, +49.0
S56: +9.2, +50.7
S350: +10.8, +52.2
S153: +11.0, +52.5
S982: +15.7, +57.2
In static DFT Cs6KTlZn6Au4Cl24 lies 41.5 meV/atom above ZnCl2, CsAuCl4, Cs2ZnCl4, Au, CsTlZnCl4 and KAuCl4, which are DFT's lowest mixture of the solids that the potential put in a mixture at any temperature. With the potential's free energies shifted by DFT, the lowest polymorph with DFT and its free energy above the products in meV per atom are F1 at +40.1 at 100 K, F1 at +38.7 at 300 K, F1 at +37.8 at 450 K, S25 at +36.1 at 600 K and S25 at +32.7 at 900 K. On that basis, at 100 K Cs6KTlZn6Au4Cl24 is unstable, and would split into Au, Cs2ZnCl4, CsAuCl4, CsTlZnCl4, KAuCl4 and ZnCl2; at 300, 450, 600 and 900 K it is unstable, and would split into Au, CsAuCl4, CsTlZnCl4, CsZnCl3, KAuCl4 and ZnCl2.

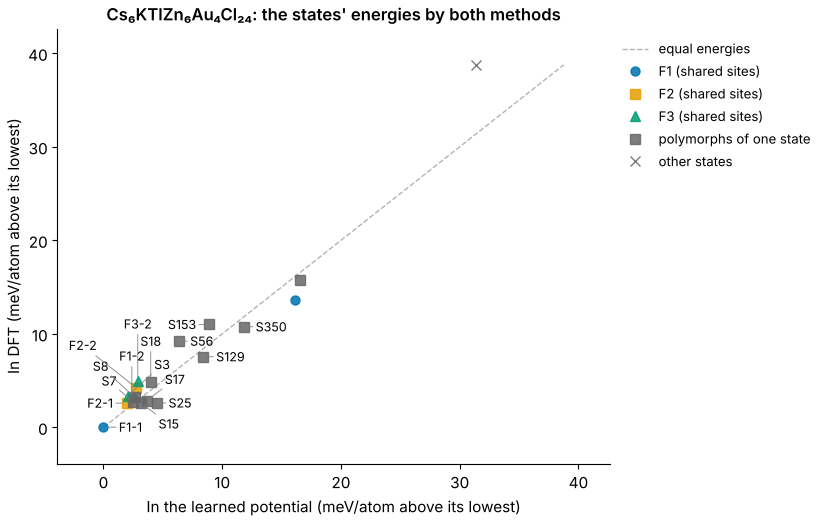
The static energies of the 19 states relaxed in r²SCAN+rVV10 against the learned potential's, by polymorph. Both put F1-1 lowest. After a common shift the two differ by 2.1 meV/atom, as a root mean square.

## Each polymorph's properties

Each polymorph has its own properties, averaged over its own orderings and no others. An ordering's share is the potential's, for all the orderings that it stands for, times the Boltzmann factor of what DFT changes in the energy of its cell. Where one ordering's DFT energy is rough, its polymorph keeps the potential's shares, and DFT moves no weight. An error of 1 meV per atom in a large cell is several kT, so DFT's shares can fall on one ordering by chance, and the average under the potential's own shares follows in brackets. The spread is that over the orderings. The polymorphs' properties are for static structures, with no thermal expansion and no shift of the gap by vibrations.

Polymorph F1 at 100 K: F1-1 100%. That is 1.0 effective orderings, and the weights are the potential's.
volume: 29.90 Å³/atom, spread 0.00 (29.90)
r²SCAN+rVV10 gap: 3.539 eV
r²SCAN+rVV10 direct gap: 3.554 eV
gap in the hybrid: 6.103 eV
mean inverse hole mass: 0.10 per electron mass
mean inverse electron mass: 0.84 per electron mass
framework's ε∞: 2.92

Polymorph F1 at 200 K: F1-1 100%. That is 1.0 effective orderings, and DFT moved 0.2% of the weight.
volume: 29.90 Å³/atom, spread 0.00 (29.90)
r²SCAN+rVV10 gap: 3.539 eV, spread 0.001 (3.539)
r²SCAN+rVV10 direct gap: 3.554 eV, spread 0.001 (3.554)
gap in the hybrid: 6.103 eV, spread 0.000 (6.103)
mean inverse hole mass: 0.10 per electron mass, spread 0.00 (0.10)
mean inverse electron mass: 0.84 per electron mass, spread 0.00 (0.84)
framework's ε∞: 2.92

Polymorph F1 at 300 K: F1-1 100%. That is 1.0 effective orderings, and DFT moved 1.4% of the weight.
volume: 29.90 Å³/atom, spread 0.01 (29.90)
r²SCAN+rVV10 gap: 3.539 eV, spread 0.002 (3.539)
r²SCAN+rVV10 direct gap: 3.553 eV, spread 0.003 (3.553)
gap in the hybrid: 6.103 eV, spread 0.001 (6.103)
mean inverse hole mass: 0.10 per electron mass, spread 0.00 (0.10)
mean inverse electron mass: 0.84 per electron mass, spread 0.01 (0.84)
framework's ε∞: 2.92

Polymorph F1 at 450 K: F1-1 97%, F1-2 2.8%. That is 1.1 effective orderings, and DFT moved 3.9% of the weight.
volume: 29.90 Å³/atom, spread 0.03 (29.91)
r²SCAN+rVV10 gap: 3.538 eV, spread 0.005 (3.537)
r²SCAN+rVV10 direct gap: 3.553 eV, spread 0.006 (3.551)
gap in the hybrid: 6.103 eV, spread 0.002 (6.102)
mean inverse hole mass: 0.10 per electron mass, spread 0.01 (0.10)
mean inverse electron mass: 0.84 per electron mass, spread 0.01 (0.85)
framework's ε∞: 2.92

Polymorph F1 at 600 K: F1-1 93%, F1-2 6.5%. That is 1.1 effective orderings, and DFT moved 5.6% of the weight.
volume: 29.91 Å³/atom, spread 0.05 (29.92)
r²SCAN+rVV10 gap: 3.537 eV, spread 0.007 (3.536)
r²SCAN+rVV10 direct gap: 3.551 eV, spread 0.009 (3.549)
gap in the hybrid: 6.102 eV, spread 0.003 (6.102)
mean inverse hole mass: 0.10 per electron mass, spread 0.01 (0.09)
mean inverse electron mass: 0.85 per electron mass, spread 0.02 (0.85)
framework's ε∞: 2.92

Polymorph F1 at 750 K: F1-1 89%, F1-2 11%. That is 1.2 effective orderings, and DFT moved 6.4% of the weight.
volume: 29.92 Å³/atom, spread 0.06 (29.93)
r²SCAN+rVV10 gap: 3.536 eV, spread 0.009 (3.534)
r²SCAN+rVV10 direct gap: 3.550 eV, spread 0.011 (3.547)
gap in the hybrid: 6.102 eV, spread 0.003 (6.101)
mean inverse hole mass: 0.09 per electron mass, spread 0.01 (0.09)
mean inverse electron mass: 0.85 per electron mass, spread 0.03 (0.85)
framework's ε∞: 2.92

Polymorph F1 at 900 K: F1-1 86%, F1-2 14%. That is 1.3 effective orderings, and DFT moved 6.6% of the weight.
volume: 29.93 Å³/atom, spread 0.07 (29.94)
r²SCAN+rVV10 gap: 3.535 eV, spread 0.010 (3.533)
r²SCAN+rVV10 direct gap: 3.548 eV, spread 0.013 (3.546)
gap in the hybrid: 6.102 eV, spread 0.004 (6.101)
mean inverse hole mass: 0.09 per electron mass, spread 0.02 (0.09)
mean inverse electron mass: 0.85 per electron mass, spread 0.03 (0.86)
framework's ε∞: 2.92

Polymorph F1 at 1050 K: F1-1 82%, F1-2 18%. That is 1.4 effective orderings, and DFT moved 6.5% of the weight.
volume: 29.93 Å³/atom, spread 0.07 (29.94)
r²SCAN+rVV10 gap: 3.534 eV, spread 0.011 (3.532)
r²SCAN+rVV10 direct gap: 3.547 eV, spread 0.014 (3.545)
gap in the hybrid: 6.101 eV, spread 0.004 (6.101)
mean inverse hole mass: 0.09 per electron mass, spread 0.02 (0.09)
mean inverse electron mass: 0.86 per electron mass, spread 0.03 (0.86)
framework's ε∞: 2.92

Polymorph F1 at 1200 K: F1-1 79%, F1-2 21%. That is 1.5 effective orderings, and DFT moved 6.2% of the weight.
volume: 29.94 Å³/atom, spread 0.08 (29.95)
r²SCAN+rVV10 gap: 3.533 eV, spread 0.012 (3.531)
r²SCAN+rVV10 direct gap: 3.546 eV, spread 0.015 (3.544)
gap in the hybrid: 6.101 eV, spread 0.004 (6.100)
mean inverse hole mass: 0.09 per electron mass, spread 0.02 (0.09)
mean inverse electron mass: 0.86 per electron mass, spread 0.04 (0.86)
framework's ε∞: 2.92

Polymorph F1 at 1500 K: F1-1 74%, F1-2 26%. That is 1.6 effective orderings, and DFT moved 5.6% of the weight.
volume: 29.95 Å³/atom, spread 0.08 (29.96)
r²SCAN+rVV10 gap: 3.532 eV, spread 0.013 (3.530)
r²SCAN+rVV10 direct gap: 3.544 eV, spread 0.016 (3.542)
gap in the hybrid: 6.100 eV, spread 0.004 (6.100)
mean inverse hole mass: 0.09 per electron mass, spread 0.02 (0.08)
mean inverse electron mass: 0.86 per electron mass, spread 0.04 (0.87)
framework's ε∞: 2.92

Polymorph F1 at 1800 K: F1-1 70%, F1-2 30%. That is 1.7 effective orderings, and DFT moved 5.0% of the weight.
volume: 29.95 Å³/atom, spread 0.09 (29.96)
r²SCAN+rVV10 gap: 3.530 eV, spread 0.013 (3.529)
r²SCAN+rVV10 direct gap: 3.543 eV, spread 0.016 (3.541)
gap in the hybrid: 6.100 eV, spread 0.005 (6.100)
mean inverse hole mass: 0.09 per electron mass, spread 0.02 (0.08)
mean inverse electron mass: 0.87 per electron mass, spread 0.04 (0.87)
framework's ε∞: 2.92

Polymorph F2 at 100 K: F2-1 100%. That is 1.0 effective orderings, and DFT moved 1.7% of the weight.
volume: 29.99 Å³/atom, spread 0.00 (29.99)
r²SCAN+rVV10 gap: 3.576 eV, spread 0.001 (3.575)
r²SCAN+rVV10 direct gap: 3.593 eV, spread 0.001 (3.592)
gap in the hybrid: 6.117 eV, spread 0.000 (6.117)
mean inverse hole mass: 0.15 per electron mass, spread 0.00 (0.15)
mean inverse electron mass: 0.76 per electron mass, spread 0.00 (0.76)

Polymorph F2 at 200 K: F2-1 99%, F2-2 1.5%. That is 1.0 effective orderings, and DFT moved 10% of the weight.
volume: 29.99 Å³/atom, spread 0.01 (30.00)
r²SCAN+rVV10 gap: 3.575 eV, spread 0.008 (3.569)
r²SCAN+rVV10 direct gap: 3.592 eV, spread 0.009 (3.584)
gap in the hybrid: 6.117 eV, spread 0.003 (6.114)
mean inverse hole mass: 0.15 per electron mass, spread 0.01 (0.14)
mean inverse electron mass: 0.76 per electron mass, spread 0.03 (0.79)

Polymorph F2 at 300 K: F2-1 94%, F2-2 5.7%. That is 1.1 effective orderings, and DFT moved 15% of the weight.
volume: 30.00 Å³/atom, spread 0.02 (30.01)
r²SCAN+rVV10 gap: 3.573 eV, spread 0.015 (3.563)
r²SCAN+rVV10 direct gap: 3.589 eV, spread 0.018 (3.577)
gap in the hybrid: 6.116 eV, spread 0.006 (6.112)
mean inverse hole mass: 0.15 per electron mass, spread 0.02 (0.14)
mean inverse electron mass: 0.78 per electron mass, spread 0.06 (0.82)

Polymorph F2 at 450 K: F2-1 87%, F2-2 13%. That is 1.3 effective orderings, and DFT moved 16% of the weight.
volume: 30.00 Å³/atom, spread 0.02 (30.01)
r²SCAN+rVV10 gap: 3.567 eV, spread 0.023 (3.557)
r²SCAN+rVV10 direct gap: 3.583 eV, spread 0.027 (3.571)
gap in the hybrid: 6.114 eV, spread 0.009 (6.109)
mean inverse hole mass: 0.14 per electron mass, spread 0.03 (0.13)
mean inverse electron mass: 0.80 per electron mass, spread 0.09 (0.84)

Polymorph F2 at 600 K: F2-1 80%, F2-2 20%. That is 1.5 effective orderings, and DFT moved 14% of the weight.
volume: 30.01 Å³/atom, spread 0.03 (30.02)
r²SCAN+rVV10 gap: 3.563 eV, spread 0.027 (3.554)
r²SCAN+rVV10 direct gap: 3.578 eV, spread 0.031 (3.567)
gap in the hybrid: 6.112 eV, spread 0.011 (6.108)
mean inverse hole mass: 0.14 per electron mass, spread 0.04 (0.12)
mean inverse electron mass: 0.81 per electron mass, spread 0.11 (0.85)

Polymorph F2 at 750 K: F2-1 75%, F2-2 25%. That is 1.6 effective orderings, and DFT moved 12% of the weight.
volume: 30.01 Å³/atom, spread 0.03 (30.02)
r²SCAN+rVV10 gap: 3.560 eV, spread 0.029 (3.552)
r²SCAN+rVV10 direct gap: 3.574 eV, spread 0.034 (3.564)
gap in the hybrid: 6.111 eV, spread 0.011 (6.107)
mean inverse hole mass: 0.13 per electron mass, spread 0.04 (0.12)
mean inverse electron mass: 0.83 per electron mass, spread 0.12 (0.86)

Polymorph F2 at 900 K: F2-1 71%, F2-2 29%. That is 1.7 effective orderings, and DFT moved 11% of the weight.
volume: 30.01 Å³/atom, spread 0.03 (30.02)
r²SCAN+rVV10 gap: 3.557 eV, spread 0.030 (3.550)
r²SCAN+rVV10 direct gap: 3.571 eV, spread 0.036 (3.562)
gap in the hybrid: 6.109 eV, spread 0.012 (6.107)
mean inverse hole mass: 0.13 per electron mass, spread 0.04 (0.12)
mean inverse electron mass: 0.84 per electron mass, spread 0.13 (0.87)

Polymorph F2 at 1050 K: F2-1 68%, F2-2 32%. That is 1.8 effective orderings, and DFT moved 10% of the weight.
volume: 30.02 Å³/atom, spread 0.03 (30.02)
r²SCAN+rVV10 gap: 3.555 eV, spread 0.031 (3.548)
r²SCAN+rVV10 direct gap: 3.568 eV, spread 0.037 (3.560)
gap in the hybrid: 6.109 eV, spread 0.012 (6.106)
mean inverse hole mass: 0.12 per electron mass, spread 0.04 (0.12)
mean inverse electron mass: 0.85 per electron mass, spread 0.13 (0.88)

Polymorph F2 at 1200 K: F2-1 65%, F2-2 35%. That is 1.8 effective orderings, and DFT moved 8.7% of the weight.
volume: 30.02 Å³/atom, spread 0.03 (30.02)
r²SCAN+rVV10 gap: 3.553 eV, spread 0.032 (3.547)
r²SCAN+rVV10 direct gap: 3.566 eV, spread 0.037 (3.559)
gap in the hybrid: 6.108 eV, spread 0.013 (6.106)
mean inverse hole mass: 0.12 per electron mass, spread 0.04 (0.11)
mean inverse electron mass: 0.86 per electron mass, spread 0.13 (0.88)

Polymorph F2 at 1500 K: F2-1 60%, F2-2 40%. That is 1.9 effective orderings, and DFT moved 7.1% of the weight.
volume: 30.02 Å³/atom, spread 0.03 (30.03)
r²SCAN+rVV10 gap: 3.550 eV, spread 0.033 (3.545)
r²SCAN+rVV10 direct gap: 3.562 eV, spread 0.038 (3.556)
gap in the hybrid: 6.106 eV, spread 0.013 (6.105)
mean inverse hole mass: 0.12 per electron mass, spread 0.04 (0.11)
mean inverse electron mass: 0.87 per electron mass, spread 0.14 (0.89)

Polymorph F2 at 1800 K: F2-1 56%, F2-2 44%. That is 2.0 effective orderings, and DFT moved 6.0% of the weight.
volume: 30.02 Å³/atom, spread 0.03 (30.03)
r²SCAN+rVV10 gap: 3.547 eV, spread 0.033 (3.543)
r²SCAN+rVV10 direct gap: 3.558 eV, spread 0.039 (3.554)
gap in the hybrid: 6.105 eV, spread 0.013 (6.104)
mean inverse hole mass: 0.11 per electron mass, spread 0.05 (0.11)
mean inverse electron mass: 0.88 per electron mass, spread 0.14 (0.90)

Polymorph S25, which is taken as one ordered structure:
volume: 29.71 Å³/atom
r²SCAN+rVV10 gap: 3.746 eV
r²SCAN+rVV10 direct gap: 3.787 eV
gap in the hybrid: 6.277 eV
mean inverse hole mass: 0.07 per electron mass
mean inverse electron mass: 0.86 per electron mass

Polymorph S15, which is taken as one ordered structure:
volume: 29.50 Å³/atom
r²SCAN+rVV10 gap: 3.623 eV
r²SCAN+rVV10 direct gap: 3.718 eV
gap in the hybrid: 6.242 eV
mean inverse hole mass: 0.16 per electron mass
mean inverse electron mass: 0.87 per electron mass

Polymorph S7, which is taken as one ordered structure:
volume: 29.99 Å³/atom
r²SCAN+rVV10 gap: 3.517 eV
r²SCAN+rVV10 direct gap: 3.520 eV
gap in the hybrid: 6.093 eV
mean inverse hole mass: 0.05 per electron mass
mean inverse electron mass: 1.12 per electron mass

Polymorph S17, which is taken as one ordered structure:
volume: 29.49 Å³/atom
r²SCAN+rVV10 gap: 3.484 eV
r²SCAN+rVV10 direct gap: 3.549 eV
gap in the hybrid: 6.108 eV
mean inverse hole mass: 0.22 per electron mass
mean inverse electron mass: 0.47 per electron mass

Polymorph S8, which is taken as one ordered structure:
volume: 30.01 Å³/atom
r²SCAN+rVV10 gap: 3.519 eV
r²SCAN+rVV10 direct gap: 3.522 eV
gap in the hybrid: 6.042 eV
mean inverse hole mass: 0.10 per electron mass
mean inverse electron mass: 0.55 per electron mass

Polymorph F3 at 100 K: S3 100%. That is 1.0 effective orderings, and DFT moved 1.1% of the weight.
volume: 30.06 Å³/atom, spread 0.00 (30.06)
r²SCAN+rVV10 gap: 3.487 eV
r²SCAN+rVV10 direct gap: 3.493 eV, spread 0.000 (3.493)
gap in the hybrid: 5.974 eV, spread 0.002 (5.975)
mean inverse hole mass: 0.10 per electron mass, spread 0.00 (0.10)
mean inverse electron mass: 0.60 per electron mass, spread 0.01 (0.60)

Polymorph F3 at 200 K: S3 98%, F3-2 1.8%. That is 1.0 effective orderings, and DFT moved 8.0% of the weight.
volume: 30.06 Å³/atom, spread 0.01 (30.07)
r²SCAN+rVV10 gap: 3.487 eV, spread 0.000 (3.487)
r²SCAN+rVV10 direct gap: 3.493 eV, spread 0.003 (3.495)
gap in the hybrid: 5.976 eV, spread 0.014 (5.984)
mean inverse hole mass: 0.10 per electron mass, spread 0.00 (0.10)
mean inverse electron mass: 0.61 per electron mass, spread 0.07 (0.65)

Polymorph F3 at 300 K: S3 94%, F3-2 6.4%. That is 1.1 effective orderings, and DFT moved 12% of the weight.
volume: 30.07 Å³/atom, spread 0.03 (30.08)
r²SCAN+rVV10 gap: 3.487 eV, spread 0.001 (3.487)
r²SCAN+rVV10 direct gap: 3.494 eV, spread 0.005 (3.497)
gap in the hybrid: 5.981 eV, spread 0.026 (5.993)
mean inverse hole mass: 0.10 per electron mass, spread 0.01 (0.10)
mean inverse electron mass: 0.63 per electron mass, spread 0.13 (0.69)

Polymorph F3 at 450 K: S3 85%, F3-2 15%. That is 1.3 effective orderings, and DFT moved 13% of the weight.
volume: 30.07 Å³/atom, spread 0.04 (30.09)
r²SCAN+rVV10 gap: 3.487 eV, spread 0.001 (3.487)
r²SCAN+rVV10 direct gap: 3.496 eV, spread 0.007 (3.498)
gap in the hybrid: 5.989 eV, spread 0.037 (6.003)
mean inverse hole mass: 0.10 per electron mass, spread 0.01 (0.09)
mean inverse electron mass: 0.67 per electron mass, spread 0.18 (0.74)

Polymorph F3 at 600 K: S3 78%, F3-2 22%. That is 1.5 effective orderings, and DFT moved 12% of the weight.
volume: 30.08 Å³/atom, spread 0.04 (30.09)
r²SCAN+rVV10 gap: 3.487 eV, spread 0.001 (3.488)
r²SCAN+rVV10 direct gap: 3.497 eV, spread 0.008 (3.499)
gap in the hybrid: 5.997 eV, spread 0.044 (6.009)
mean inverse hole mass: 0.10 per electron mass, spread 0.01 (0.09)
mean inverse electron mass: 0.71 per electron mass, spread 0.22 (0.77)

Polymorph F3 at 750 K: S3 72%, F3-2 28%. That is 1.7 effective orderings, and DFT moved 11% of the weight.
volume: 30.09 Å³/atom, spread 0.05 (30.10)
r²SCAN+rVV10 gap: 3.488 eV, spread 0.001 (3.488)
r²SCAN+rVV10 direct gap: 3.498 eV, spread 0.009 (3.500)
gap in the hybrid: 6.003 eV, spread 0.047 (6.014)
mean inverse hole mass: 0.09 per electron mass, spread 0.01 (0.09)
mean inverse electron mass: 0.74 per electron mass, spread 0.23 (0.80)

Polymorph F3 at 900 K: S3 67%, F3-2 33%. That is 1.8 effective orderings, and DFT moved 9.4% of the weight.
volume: 30.09 Å³/atom, spread 0.05 (30.10)
r²SCAN+rVV10 gap: 3.488 eV, spread 0.001 (3.488)
r²SCAN+rVV10 direct gap: 3.499 eV, spread 0.009 (3.501)
gap in the hybrid: 6.009 eV, spread 0.050 (6.019)
mean inverse hole mass: 0.09 per electron mass, spread 0.01 (0.09)
mean inverse electron mass: 0.77 per electron mass, spread 0.24 (0.82)

Polymorph F3 at 1050 K: S3 62%, F3-2 38%. That is 1.9 effective orderings, and DFT moved 8.3% of the weight.
volume: 30.10 Å³/atom, spread 0.05 (30.11)
r²SCAN+rVV10 gap: 3.488 eV, spread 0.001 (3.488)
r²SCAN+rVV10 direct gap: 3.500 eV, spread 0.009 (3.502)
gap in the hybrid: 6.013 eV, spread 0.051 (6.022)
mean inverse hole mass: 0.09 per electron mass, spread 0.01 (0.09)
mean inverse electron mass: 0.79 per electron mass, spread 0.25 (0.84)

Polymorph F3 at 1200 K: S3 59%, F3-2 41%. That is 1.9 effective orderings, and DFT moved 7.4% of the weight.
volume: 30.10 Å³/atom, spread 0.05 (30.11)
r²SCAN+rVV10 gap: 3.488 eV, spread 0.001 (3.488)
r²SCAN+rVV10 direct gap: 3.501 eV, spread 0.009 (3.502)
gap in the hybrid: 6.017 eV, spread 0.052 (6.025)
mean inverse hole mass: 0.09 per electron mass, spread 0.01 (0.09)
mean inverse electron mass: 0.81 per electron mass, spread 0.26 (0.85)

Polymorph F3 at 1500 K: S3 53%, F3-2 47%. That is 2.0 effective orderings, and DFT moved 6.0% of the weight.
volume: 30.11 Å³/atom, spread 0.05 (30.12)
r²SCAN+rVV10 gap: 3.488 eV, spread 0.001 (3.488)
r²SCAN+rVV10 direct gap: 3.502 eV, spread 0.009 (3.503)
gap in the hybrid: 6.024 eV, spread 0.053 (6.030)
mean inverse hole mass: 0.09 per electron mass, spread 0.01 (0.09)
mean inverse electron mass: 0.84 per electron mass, spread 0.26 (0.88)

Polymorph F3 at 1800 K: F3-2 52%, S3 48%. That is 2.0 effective orderings, and DFT moved 5.0% of the weight.
volume: 30.11 Å³/atom, spread 0.05 (30.12)
r²SCAN+rVV10 gap: 3.488 eV, spread 0.001 (3.488)
r²SCAN+rVV10 direct gap: 3.503 eV, spread 0.009 (3.504)
gap in the hybrid: 6.029 eV, spread 0.053 (6.034)
mean inverse hole mass: 0.09 per electron mass, spread 0.01 (0.09)
mean inverse electron mass: 0.87 per electron mass, spread 0.26 (0.90)

Polymorph S18, which is taken as one ordered structure:
volume: 30.07 Å³/atom
r²SCAN+rVV10 gap: 3.453 eV
r²SCAN+rVV10 direct gap: 3.472 eV
gap in the hybrid: 6.012 eV
mean inverse hole mass: 0.10 per electron mass
mean inverse electron mass: 0.90 per electron mass

Polymorph S129, which is taken as one ordered structure:
volume: 30.14 Å³/atom
r²SCAN+rVV10 gap: 3.731 eV
r²SCAN+rVV10 direct gap: 3.765 eV
gap in the hybrid: 6.234 eV
mean inverse hole mass: 0.08 per electron mass
mean inverse electron mass: 0.93 per electron mass

Polymorph S56, which is taken as one ordered structure:
volume: 30.36 Å³/atom
r²SCAN+rVV10 gap: 3.713 eV
r²SCAN+rVV10 direct gap: 3.756 eV
gap in the hybrid: 6.278 eV
mean inverse hole mass: 0.09 per electron mass
mean inverse electron mass: 1.12 per electron mass

Polymorph S350, which is taken as one ordered structure:
volume: 29.89 Å³/atom
r²SCAN+rVV10 gap: 3.635 eV
r²SCAN+rVV10 direct gap: 3.635 eV
gap in the hybrid: 6.181 eV
mean inverse hole mass: 0.07 per electron mass
mean inverse electron mass: 0.78 per electron mass

Polymorph S153, which is taken as one ordered structure:
volume: 30.38 Å³/atom
r²SCAN+rVV10 gap: 3.521 eV
r²SCAN+rVV10 direct gap: 3.548 eV
gap in the hybrid: 6.075 eV
mean inverse hole mass: 0.07 per electron mass
mean inverse electron mass: 1.06 per electron mass

Polymorph S982, which is taken as one ordered structure:
volume: 30.10 Å³/atom
r²SCAN+rVV10 gap: 3.466 eV
r²SCAN+rVV10 direct gap: 3.470 eV
gap in the hybrid: 5.974 eV
mean inverse hole mass: 0.04 per electron mass
mean inverse electron mass: 0.88 per electron mass

The average r²SCAN+rVV10 gap of polymorph F1 at 300 K, as each ordering's share times its value:
F1-1: 0.9952 × 3.539 = 3.5221
F1-2: 0.0048 × 3.510 = 0.0170
The sum is 3.5391 over shares of 1.0000, which gives 3.539 eV.

The average r²SCAN+rVV10 gap of polymorph F1 at 900 K, as each ordering's share times its value:
F1-1: 0.8552 × 3.539 = 3.0266
F1-2: 0.1448 × 3.510 = 0.5082
The sum is 3.5349 over shares of 1.0000, which gives 3.535 eV.

The average r²SCAN+rVV10 gap of polymorph F2 at 300 K, as each ordering's share times its value:
F2-1: 0.9432 × 3.576 = 3.3733
F2-2: 0.0568 × 3.510 = 0.1994
The sum is 3.5727 over shares of 1.0000, which gives 3.573 eV.

The average r²SCAN+rVV10 gap of polymorph F2 at 900 K, as each ordering's share times its value:
F2-1: 0.7109 × 3.576 = 2.5425
F2-2: 0.2891 × 3.510 = 1.0147
The sum is 3.5571 over shares of 1.0000, which gives 3.557 eV.

The average r²SCAN+rVV10 gap of polymorph F3 at 300 K, as each ordering's share times its value:
S3: 0.9358 × 3.487 = 3.2629
F3-2: 0.0642 × 3.490 = 0.2240
The sum is 3.4869 over shares of 1.0000, which gives 3.487 eV.

The average r²SCAN+rVV10 gap of polymorph F3 at 900 K, as each ordering's share times its value:
S3: 0.6681 × 3.487 = 2.3295
F3-2: 0.3319 × 3.490 = 1.1582
The sum is 3.4877 over shares of 1.0000, which gives 3.488 eV.

The mean density of states of polymorph F1 at 300 K, per eV and atom, every 0.2 eV from -8 eV, with each ordering's valence top or Fermi level at 0:
0.00 0.00 0.00 0.00 0.01 0.58 2.45 1.29 0.64 1.29 1.71 1.85 1.37 0.67 0.28 0.39 0.51 0.28 0.39 0.32 0.25 0.35 0.52 0.61 0.95 1.07 0.98 1.02 1.03 1.31 1.50 1.49 1.73 1.89 1.30 0.79 1.03 0.62 0.52 0.38 0.20 0.02 0.00 0.00 0.00 0.00 0.00 0.00 0.00 0.00 0.00 0.00 0.00 0.00 0.00 0.00 0.00 0.01 0.09 0.13 0.14 0.20 0.24 0.29 0.37 0.40 0.41 0.45 0.46 0.24 0.43

The mean density of states of polymorph F1 at 900 K, per eV and atom, every 0.2 eV from -8 eV, with each ordering's valence top or Fermi level at 0:
0.00 0.00 0.00 0.00 0.01 0.54 2.41 1.36 0.63 1.28 1.71 1.84 1.37 0.70 0.30 0.38 0.53 0.28 0.38 0.33 0.24 0.35 0.52 0.60 0.93 1.08 0.98 1.03 1.03 1.30 1.50 1.48 1.71 1.88 1.32 0.80 1.04 0.64 0.48 0.40 0.21 0.02 0.00 0.00 0.00 0.00 0.00 0.00 0.00 0.00 0.00 0.00 0.00 0.00 0.00 0.00 0.00 0.01 0.08 0.13 0.14 0.20 0.24 0.30 0.35 0.39 0.41 0.44 0.46 0.28 0.42

The mean density of states of polymorph F2 at 300 K, per eV and atom, every 0.2 eV from -8 eV, with each ordering's valence top or Fermi level at 0:
0.00 0.00 0.00 0.00 0.00 0.11 1.87 1.85 0.63 0.87 1.32 1.71 2.22 1.12 0.36 0.17 0.51 0.39 0.37 0.38 0.19 0.37 0.52 0.52 0.58 1.07 1.10 1.01 1.04 1.15 1.34 1.45 1.56 1.85 1.76 1.07 1.12 0.70 0.30 0.57 0.38 0.02 0.00 0.00 0.00 0.00 0.00 0.00 0.00 0.00 0.00 0.00 0.00 0.00 0.00 0.00 0.00 0.01 0.08 0.13 0.07 0.22 0.24 0.23 0.29 0.38 0.33 0.50 0.50 0.42 0.33

The mean density of states of polymorph F2 at 900 K, per eV and atom, every 0.2 eV from -8 eV, with each ordering's valence top or Fermi level at 0:
0.00 0.00 0.00 0.00 0.00 0.14 1.95 1.78 0.62 0.90 1.33 1.74 2.19 1.07 0.36 0.18 0.51 0.38 0.35 0.36 0.21 0.38 0.54 0.52 0.58 1.08 1.10 1.00 1.07 1.16 1.31 1.46 1.59 1.86 1.73 1.06 1.14 0.71 0.26 0.55 0.38 0.02 0.00 0.00 0.00 0.00 0.00 0.00 0.00 0.00 0.00 0.00 0.00 0.00 0.00 0.00 0.00 0.01 0.08 0.13 0.06 0.21 0.24 0.23 0.30 0.37 0.33 0.50 0.50 0.44 0.34

The mean density of states of polymorph F3 at 300 K, per eV and atom, every 0.2 eV from -8 eV, with each ordering's valence top or Fermi level at 0:
0.00 0.00 0.00 0.00 0.00 0.40 2.09 1.57 0.56 1.11 1.57 2.19 1.76 0.50 0.34 0.23 0.52 0.44 0.30 0.38 0.11 0.34 0.57 0.59 0.78 1.10 1.02 1.04 1.15 1.18 1.42 1.48 1.76 1.84 1.41 0.89 1.06 0.66 0.38 0.44 0.36 0.02 0.00 0.00 0.00 0.00 0.00 0.00 0.00 0.00 0.00 0.00 0.00 0.00 0.00 0.00 0.00 0.03 0.11 0.09 0.10 0.15 0.26 0.31 0.35 0.34 0.41 0.44 0.48 0.40 0.43

The mean density of states of polymorph F3 at 900 K, per eV and atom, every 0.2 eV from -8 eV, with each ordering's valence top or Fermi level at 0:
0.00 0.00 0.00 0.00 0.00 0.35 2.11 1.55 0.57 1.11 1.56 2.20 1.79 0.48 0.37 0.22 0.51 0.42 0.28 0.41 0.13 0.32 0.56 0.59 0.76 1.08 1.05 1.05 1.16 1.15 1.40 1.48 1.78 1.84 1.42 0.88 1.03 0.76 0.34 0.43 0.38 0.02 0.00 0.00 0.00 0.00 0.00 0.00 0.00 0.00 0.00 0.00 0.00 0.00 0.00 0.00 0.00 0.03 0.10 0.10 0.08 0.14 0.26 0.30 0.34 0.36 0.41 0.44 0.48 0.42 0.42

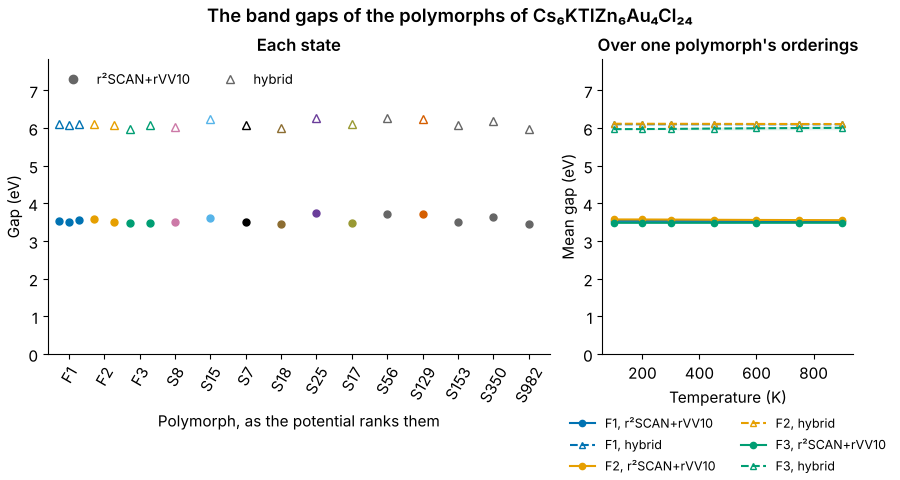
Left, the gaps of each polymorph's states that have DFT, with the hybrid's as triangles; in r²SCAN+rVV10 F1 has 3.51 to 3.57 eV, counting the cell that began quasirandom. Right, each polymorph with shared sites averaged over its own static orderings alone, with their spread shaded. In r²SCAN+rVV10 F1 has 3.54 eV at 300 K and 3.53 at 900 K; F2 has 3.57 eV at 300 K and 3.56 at 900 K; F3 has 3.49 eV at 300 K and 3.49 at 900 K.

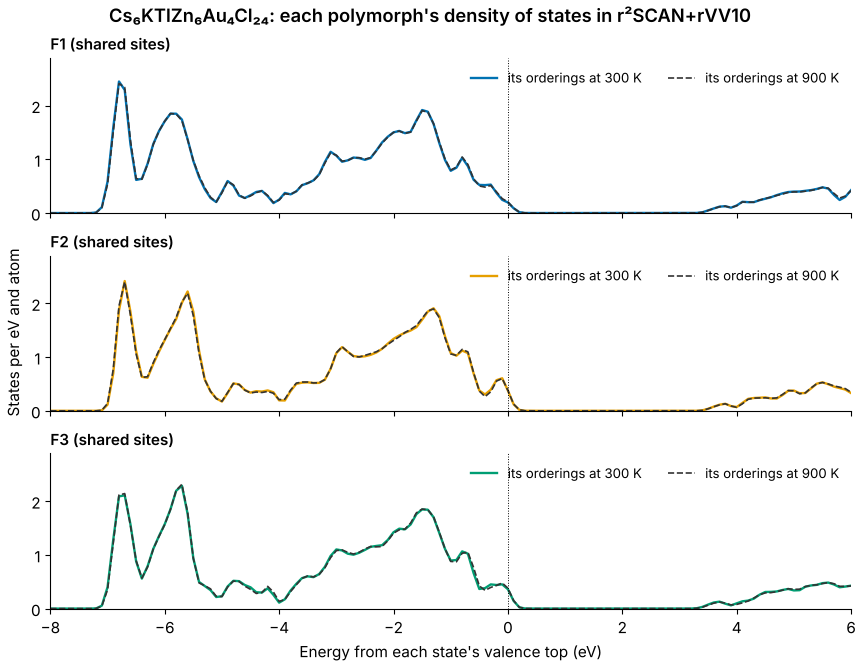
The density of states of F1, F2 and F3, the lowest 3 polymorphs in the potential at 300 K that have DFT. F1, F2 and F3 are each averaged over its own static orderings, as weighted at 300 and 900 K. Each state's valence top is put at 0, and each is smeared by 0.1 eV.
